# Carrier masses: Hg3Bi5Cl28, polymorph S370

The bands are VASP's, in r²SCAN, with a Hubbard U where the polymorph has one.

The nominal charges in Hg3Bi5Cl28 are Hg +1, Bi +5 and Cl -1.

## Carrier masses of Hg3Bi5Cl28 (S370)

The values are those of state S370, which stands for the polymorph.

### The bands

The cell, in Å, is the one relaxed in r²SCAN+rVV10, with 36 atoms. Tensors below are in its Cartesian frame, directions in square brackets are the nearest short multiples of its vectors, within 8°, and k-points are fractions of its reciprocal vectors.

```
   10.4291     0.0423     0.0763
    1.9313    10.2315     0.0188
    4.2125     1.9551     9.4625
```

The density was found in r²SCAN without spin–orbit coupling, in VASP, with plane waves to 500 eV on a 3×3×3 mesh. rVV10, which serves the forces, is left out. No Hubbard term is added. No atom of the relaxed cell has over 0.4 μB. This run started from those small moments, and the cell ended with 1.0 μB. That state is kept at every temperature. That parts the two spins' edges by 6 meV for holes and over 1.2 eV for electrons. Once heat disorders the moments both spins would count alike, which can double a band's effective density of states and add up to (k/e) ln 2 to the size of its Seebeck coefficient.

VASP printed these iterations, with the energy, its change and the residuals:

```
       N       E                     dE             d eps       ncg     rms          rms(c)
DAV:   1     0.477884134234E+04    0.47788E+04   -0.15865E+05 13345   0.186E+03
DAV:   2     0.550127815149E+03   -0.42287E+04   -0.40163E+04 11930   0.629E+02
DAV:   3    -0.571059003227E+03   -0.11212E+04   -0.10535E+04 17810   0.356E+02
DAV:   4    -0.733335785172E+03   -0.16228E+03   -0.15710E+03 19960   0.151E+02
DAV:   5    -0.741941223732E+03   -0.86054E+01   -0.84073E+01 20030   0.451E+01
DAV:   6    -0.742305999589E+03   -0.36478E+00   -0.36234E+00 18810   0.739E+00    0.469E+01
DAV:   7    -0.640308377867E+03    0.10200E+03   -0.21730E+01 16820   0.383E+01    0.365E+01
DAV:   8    -0.637486973913E+03    0.28214E+01   -0.16622E+01 20130   0.166E+01    0.197E+01
DAV:   9    -0.638868689564E+03   -0.13817E+01   -0.56328E+00 17950   0.658E+00    0.106E+01
DAV:  10    -0.637877042230E+03    0.99165E+00   -0.17591E+00 18780   0.750E+00    0.292E+00
DAV:  11    -0.637808583512E+03    0.68459E-01   -0.98597E-01 18550   0.268E+00    0.952E-01
DAV:  12    -0.637812089140E+03   -0.35056E-02   -0.53411E-02 17510   0.995E-01    0.745E-01
DAV:  13    -0.637813849599E+03   -0.17605E-02   -0.93006E-03 16000   0.347E-01    0.477E-01
DAV:  14    -0.637815576976E+03   -0.17274E-02   -0.60131E-03 18700   0.404E-01    0.199E-01
DAV:  15    -0.637815516721E+03    0.60254E-04   -0.10758E-03 13530   0.130E-01    0.111E-01
DAV:  16    -0.637815593530E+03   -0.76809E-04   -0.25331E-04 10170   0.531E-02    0.784E-02
DAV:  17    -0.637815650174E+03   -0.56644E-04   -0.74570E-05  7190   0.545E-02    0.411E-02
DAV:  18    -0.637815662081E+03   -0.11907E-04   -0.92383E-05  7070   0.538E-02    0.187E-02
DAV:  19    -0.637815680961E+03   -0.18880E-04   -0.66150E-05  7000   0.548E-02    0.112E-02
DAV:  20    -0.637815681309E+03   -0.34803E-06   -0.39854E-05  7000   0.416E-02
   1 F= -.63781568E+03 E0= -.63781568E+03  d E =-.759987E-21  mag=     1.0000
```

Transport needs the bands' slopes within a few kT of each edge, which a uniform mesh smooths over where a valley is narrow. So the levels were found on a 6×4×6 mesh. No band bends sharply enough near an edge to need a finer spacing there. The mesh has 76 distinct k-points. 59 valence and 1 conduction levels come within 1.2 eV of the edges, and BoltzTraP2 fitted each by a Fourier series that reaches 105 Å in real space. The density, the levels and the fit took 4443 s on 60 CPUs (Intel Xeon).

These are the levels in eV that VASP returned at those k-points, beginning with the nearest to either edge. V1 is the highest valence level and C1 the lowest conduction level.

| k | V3 | V2 | V1 | C1 |
| --- | --- | --- | --- | --- |
| (0.5, 0.5, 0.5) | 0.3072 | 0.3557 | 0.3629 | 1.4241 |
| (0.5, 0, 0.5) | 0.3362 | 0.3865 | 0.3922 | 1.4528 |
| (0.333, 0, 0.333) | 0.3382 | 0.3824 | 0.3886 | 1.4513 |
| (0.333, 0.5, 0.333) | 0.3090 | 0.3517 | 0.3594 | 1.4278 |
| (0.333, 0.5, 0.5) | 0.3084 | 0.3560 | 0.3594 | 1.4287 |
| (0.5, 0.5, 0.333) | 0.3026 | 0.3504 | 0.3558 | 1.4309 |
| (0.333, 0, 0.5) | 0.3371 | 0.3825 | 0.3854 | 1.4510 |
| (0.5, 0, 0.333) | 0.3323 | 0.3794 | 0.3835 | 1.4509 |
| (0.167, 0.5, 0.333) | 0.3133 | 0.3519 | 0.3540 | 1.4330 |
| (0.5, 0.25, 0.5) | 0.3219 | 0.3764 | 0.3832 | 1.4384 |
| (0.5, 0.25, −0.333) | 0.3111 | 0.3667 | 0.3704 | 1.4341 |
| (0.333, 0.25, 0.5) | 0.3166 | 0.3763 | 0.3783 | 1.4343 |
| (0.333, 0.25, 0.333) | 0.3233 | 0.3751 | 0.3815 | 1.4409 |
| (0.167, 0.5, 0.167) | 0.3152 | 0.3442 | 0.3533 | 1.4349 |
| (0.333, 0.25, −0.333) | 0.3169 | 0.3597 | 0.3620 | 1.4358 |
| (0.167, 0, 0.333) | 0.3398 | 0.3778 | 0.3802 | 1.4490 |
| (0.167, 0, 0.167) | 0.3398 | 0.3730 | 0.3801 | 1.4491 |
| (0.167, 0.25, 0.5) | 0.3252 | 0.3657 | 0.3693 | 1.4368 |
| (0.333, −0.25, 0.167) | 0.3115 | 0.3559 | 0.3611 | 1.4368 |
| (0.333, 0.5, 0.167) | 0.3039 | 0.3412 | 0.3484 | 1.4372 |
| (0.167, 0.25, 0.333) | 0.3233 | 0.3719 | 0.3731 | 1.4379 |
| (0.167, 0.5, 0.5) | 0.3218 | 0.3553 | 0.3554 | 1.4379 |
| (0.333, −0.25, 0.333) | 0.3220 | 0.3671 | 0.3747 | 1.4381 |
| (0, 0.5, 0) | 0.3214 | 0.3403 | 0.3507 | 1.4383 |
| (0.5, 0.25, −0.167) | 0.3126 | 0.3465 | 0.3495 | 1.4386 |
| (0.333, 0.5, −0.333) | 0.3191 | 0.3488 | 0.3495 | 1.4391 |
| (0, 0.5, 0.167) | 0.3188 | 0.3408 | 0.3444 | 1.4392 |
| (0.5, 0.25, 0.333) | 0.3245 | 0.3696 | 0.3765 | 1.4476 |
| (0.333, 0, 0.167) | 0.3318 | 0.3714 | 0.3764 | 1.4485 |
| (0.167, −0.25, 0.167) | 0.3246 | 0.3592 | 0.3674 | 1.4402 |
| (0.167, −0.25, 0) | 0.3184 | 0.3530 | 0.3583 | 1.4403 |
| (0.167, 0, 0.5) | 0.3353 | 0.3736 | 0.3758 | 1.4471 |
| (0, 0, 0) | 0.3393 | 0.3681 | 0.3756 | 1.4484 |
| (0, 0.25, 0.167) | 0.3237 | 0.3595 | 0.3624 | 1.4412 |
| (0.167, 0.5, 0) | 0.3142 | 0.3355 | 0.3428 | 1.4412 |
| (0, 0.25, 0.333) | 0.3265 | 0.3594 | 0.3625 | 1.4413 |
| (0, 0.5, 0.333) | 0.3228 | 0.3473 | 0.3475 | 1.4413 |
| (0.167, 0.25, −0.333) | 0.3305 | 0.3519 | 0.3562 | 1.4415 |
| (0.333, −0.25, 0) | 0.3145 | 0.3425 | 0.3449 | 1.4423 |
| (0, 0.5, 0.5) | 0.3344 | 0.3532 | 0.3546 | 1.4424 |
| (0.333, −0.25, 0.5) | 0.3291 | 0.3679 | 0.3739 | 1.4455 |
| (0, 0, 0.5) | 0.3351 | 0.3689 | 0.3733 | 1.4450 |
| (0, 0.25, 0) | 0.3267 | 0.3580 | 0.3660 | 1.4433 |
| (0.333, 0.25, −0.167) | 0.3218 | 0.3405 | 0.3462 | 1.4435 |
| (0.5, 0.5, 0.167) | 0.3131 | 0.3375 | 0.3384 | 1.4435 |
| (0, 0.25, 0.5) | 0.3374 | 0.3541 | 0.3590 | 1.4437 |
| (0.167, 0.25, 0.167) | 0.3251 | 0.3644 | 0.3717 | 1.4437 |
| (0, 0, 0.167) | 0.3355 | 0.3692 | 0.3726 | 1.4476 |
| (0.333, 0, −0.333) | 0.3273 | 0.3713 | 0.3724 | 1.4480 |
| (0.167, −0.25, −0.167) | 0.3210 | 0.3483 | 0.3501 | 1.4441 |
| (0.167, −0.25, 0.333) | 0.3307 | 0.3584 | 0.3639 | 1.4442 |
| (0.167, 0.5, −0.333) | 0.3330 | 0.3470 | 0.3492 | 1.4443 |
| (0, 0, 0.333) | 0.3316 | 0.3691 | 0.3719 | 1.4459 |
| (0.5, 0, 0) | 0.3181 | 0.3543 | 0.3593 | 1.4445 |
| (0.333, 0, −0.167) | 0.3183 | 0.3590 | 0.3626 | 1.4452 |
| (0.167, 0, 0) | 0.3315 | 0.3663 | 0.3711 | 1.4473 |
| (0.333, 0, 0) | 0.3194 | 0.3608 | 0.3618 | 1.4453 |
| (0.167, 0, −0.333) | 0.3282 | 0.3663 | 0.3696 | 1.4454 |
| (0.167, 0, −0.167) | 0.3220 | 0.3638 | 0.3648 | 1.4454 |
| (0, 0.25, −0.167) | 0.3295 | 0.3511 | 0.3577 | 1.4456 |
| (0.167, 0.5, −0.167) | 0.3238 | 0.3329 | 0.3347 | 1.4457 |
| (0, 0.25, −0.333) | 0.3358 | 0.3474 | 0.3477 | 1.4459 |
| (0.333, 0.5, 0) | 0.3148 | 0.3310 | 0.3316 | 1.4467 |
| (0.5, 0, 0.167) | 0.3208 | 0.3643 | 0.3658 | 1.4467 |
| (0.5, 0.25, 0) | 0.3202 | 0.3356 | 0.3426 | 1.4470 |
| (0.167, 0.25, −0.167) | 0.3261 | 0.3434 | 0.3443 | 1.4471 |
| (0.333, 0.25, 0.167) | 0.3185 | 0.3611 | 0.3686 | 1.4489 |
| (0.333, 0.5, −0.167) | 0.3255 | 0.3357 | 0.3380 | 1.4478 |
| (0.167, −0.25, −0.333) | 0.3326 | 0.3507 | 0.3549 | 1.4481 |
| (0.167, 0.25, 0) | 0.3215 | 0.3531 | 0.3606 | 1.4482 |
| (0.167, −0.25, 0.5) | 0.3331 | 0.3568 | 0.3574 | 1.4482 |
| (0.5, 0.5, 0) | 0.3216 | 0.3293 | 0.3303 | 1.4493 |
| (0.333, −0.25, −0.167) | 0.3240 | 0.3411 | 0.3470 | 1.4495 |
| (0.333, 0.25, 0) | 0.3156 | 0.3459 | 0.3459 | 1.4499 |
| (0.333, −0.25, −0.333) | 0.3270 | 0.3594 | 0.3600 | 1.4513 |
| (0.5, 0.25, 0.167) | 0.3154 | 0.3534 | 0.3544 | 1.4517 |

BoltzTraP2 returned 0.3922 eV for the valence band's top and 1.4241 eV for the conduction band's bottom. Their difference is a gap of 1.032 eV, against 1.038 eV in the run that relaxed the cell, which had rVV10 and other settings. The gap is left as it is, with no hybrid's correction.

A series can swing between its points, so 40 further k-points beside the edges were calculated and kept out of the fit:

| k | V1 calculated | V1 fitted | C1 calculated | C1 fitted |
| --- | --- | --- | --- | --- |
| (0.159, −0.493, 0.322) | 0.3535 | 0.3534 | 1.4334 | 1.4334 |
| (0.185, 0.461, 0.325) | 0.3557 | 0.3564 | 1.4317 | 1.4317 |
| (0.12, 0.476, 0.365) | 0.3528 | 0.3533 | 1.4355 | 1.4355 |
| (0.205, 0.398, 0.392) | 0.3602 | 0.3618 | 1.4312 | 1.4314 |
| (0.326, 0.007, 0.322) | 0.3883 | 0.3883 | 1.4512 | 1.4512 |
| (0.352, −0.039, 0.325) | 0.3873 | 0.3872 | 1.4504 | 1.4504 |
| (0.286, −0.024, 0.365) | 0.3866 | 0.3867 | 1.4511 | 1.4510 |
| (0.371, −0.102, 0.392) | 0.3871 | 0.3871 | 1.4493 | 1.4491 |
| (0.326, 0.007, 0.488) | 0.3858 | 0.3857 | 1.4507 | 1.4507 |
| (0.352, −0.039, 0.491) | 0.3863 | 0.3865 | 1.4523 | 1.4522 |
| (0.286, −0.024, −0.468) | 0.3787 | 0.3792 | 1.4504 | 1.4504 |
| (0.371, −0.102, −0.441) | 0.3814 | 0.3823 | 1.4528 | 1.4525 |
| (0.326, −0.493, 0.322) | 0.3589 | 0.3589 | 1.4282 | 1.4282 |
| (0.352, 0.461, 0.325) | 0.3605 | 0.3604 | 1.4290 | 1.4290 |
| (0.286, 0.476, 0.365) | 0.3594 | 0.3598 | 1.4281 | 1.4281 |
| (0.371, 0.398, 0.392) | 0.3672 | 0.3672 | 1.4286 | 1.4288 |
| (0.326, −0.493, 0.488) | 0.3596 | 0.3594 | 1.4288 | 1.4288 |
| (0.352, 0.461, 0.491) | 0.3609 | 0.3614 | 1.4266 | 1.4268 |
| (0.286, 0.476, −0.468) | 0.3569 | 0.3573 | 1.4319 | 1.4320 |
| (0.371, 0.398, −0.441) | 0.3618 | 0.3626 | 1.4279 | 1.4282 |
| (0.493, 0.007, 0.322) | 0.3828 | 0.3830 | 1.4510 | 1.4510 |
| (−0.481, −0.039, 0.325) | 0.3806 | 0.3802 | 1.4484 | 1.4485 |
| (0.453, −0.024, 0.365) | 0.3882 | 0.3881 | 1.4510 | 1.4511 |
| (−0.462, −0.102, 0.392) | 0.3844 | 0.3838 | 1.4456 | 1.4457 |
| (0.493, 0.007, 0.488) | 0.3922 | 0.3922 | 1.4528 | 1.4528 |
| (−0.481, −0.039, 0.491) | 0.3919 | 0.3919 | 1.4520 | 1.4520 |
| (0.453, −0.024, −0.468) | 0.3905 | 0.3906 | 1.4528 | 1.4527 |
| (−0.462, −0.102, −0.441) | 0.3915 | 0.3917 | 1.4506 | 1.4504 |
| (0.493, 0.257, 0.488) | 0.3828 | 0.3828 | 1.4381 | 1.4381 |
| (−0.481, 0.211, 0.491) | 0.3859 | 0.3861 | 1.4431 | 1.4429 |
| (0.453, 0.226, −0.468) | 0.3835 | 0.3834 | 1.4376 | 1.4375 |
| (−0.462, 0.148, −0.441) | 0.3878 | 0.3878 | 1.4459 | 1.4457 |
| (0.493, −0.493, 0.322) | 0.3549 | 0.3550 | 1.4311 | 1.4312 |
| (−0.481, 0.461, 0.325) | 0.3558 | 0.3552 | 1.4343 | 1.4343 |
| (0.453, 0.476, 0.365) | 0.3604 | 0.3603 | 1.4281 | 1.4281 |
| (−0.462, 0.398, 0.392) | 0.3649 | 0.3637 | 1.4343 | 1.4344 |
| (0.493, −0.493, 0.488) | 0.3629 | 0.3629 | 1.4241 | 1.4241 |
| (−0.481, 0.461, 0.491) | 0.3638 | 0.3636 | 1.4249 | 1.4250 |
| (0.453, 0.476, −0.468) | 0.3621 | 0.3623 | 1.4249 | 1.4250 |
| (−0.462, 0.398, −0.441) | 0.3669 | 0.3668 | 1.4266 | 1.4269 |

Over all the bands, weighted by how near each level is to its edge, the root mean square miss is 1.0 meV. The series doesn't overshoot the calculated edges.

### Valleys and band edges

A valley is a minimum of a band's distance from the gap. Minima with a barrier of under 15 meV between them count as one valley, which is placed at a point of symmetry if it holds one, and its depth is that of its lowest point. These lie within 0.3 eV of their edge. Copies are those that symmetry makes, less any that are joined in that way, and more copies or bands hold more carriers at the same energy. Each band here holds one electron to a cell, since the two spins are counted apart.

| Carriers | k | Depth (eV) | Copies | Bands |
| --- | --- | --- | --- | --- |
| holes | (0.5, 0, 0.5) | 0.000 | 1 | 2 |
| holes | (0, 0, 0) | 0.052 | 1 | 2 |
| holes | (0.5, 0, 0) | 0.078 | 1 | 2 |
| holes | (0.5, 0, 0) | 0.151 | 1 | 1 |
| holes | (0, 0, 0.5) | 0.156 | 1 | 1 |
| holes | (0, 0, 0.5) | 0.175 | 1 | 1 |
| holes | (0.5, 0, 0) | 0.187 | 1 | 1 |
| holes | (0.5, 0, 0) | 0.215 | 1 | 2 |
| holes | (0.5, 0, 0.5) | 0.262 | 1 | 1 |
| holes | (0, 0, 0) | 0.276 | 1 | 1 |
| electrons | (0.5, 0.5, 0.5) | 0.000 | 1 | 1 |

The highest valence band is 0.06 eV wide among the calculated points, and the lowest conduction band 0.03 eV.

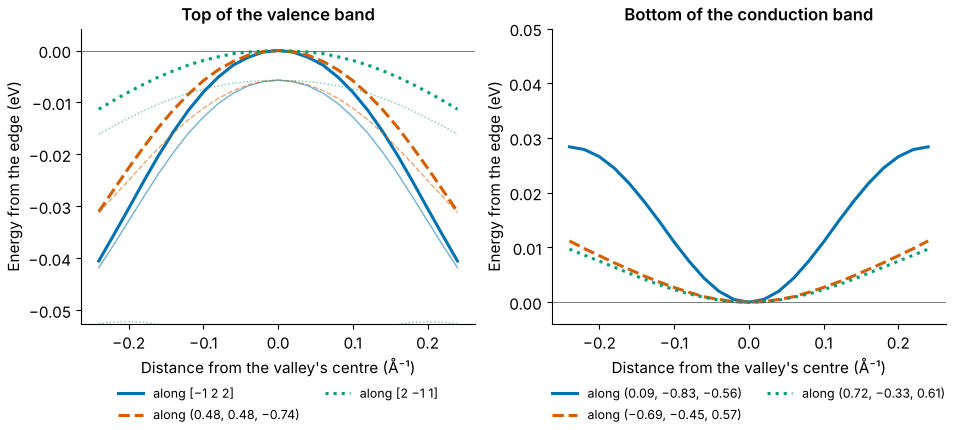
The interpolated bands of Hg3Bi5Cl28 (S370) near each edge, in r²SCAN, along the three principal axes of that side's conductivity. Thick lines are the band at the edge, and thin ones any of the next three that come into view. The two panels have their own scales.

The band at the holes' edge, in eV from that edge, through k = (0.5, 0, 0.5):

| Distance (Å⁻¹) | Along [−1 2 2] | Along (0.48, 0.48, −0.74) | Along [2 −1 1] |
| --- | --- | --- | --- |
| −0.24 | −0.0405 | −0.0310 | −0.0113 |
| −0.22 | −0.0355 | −0.0268 | −0.0096 |
| −0.20 | −0.0304 | −0.0226 | −0.0080 |
| −0.18 | −0.0252 | −0.0186 | −0.0065 |
| −0.16 | −0.0202 | −0.0148 | −0.0051 |
| −0.14 | −0.0156 | −0.0114 | −0.0039 |
| −0.12 | −0.0115 | −0.0084 | −0.0028 |
| −0.10 | −0.0080 | −0.0058 | −0.0019 |
| −0.08 | −0.0051 | −0.0037 | −0.0012 |
| −0.06 | −0.0028 | −0.0021 | −0.0006 |
| −0.04 | −0.0013 | −0.0009 | −0.0003 |
| −0.02 | −0.0003 | −0.0002 | −0.0001 |
| 0.00 | 0.0000 | 0.0000 | 0.0000 |
| 0.02 | −0.0003 | −0.0002 | −0.0001 |
| 0.04 | −0.0013 | −0.0009 | −0.0003 |
| 0.06 | −0.0028 | −0.0021 | −0.0006 |
| 0.08 | −0.0051 | −0.0037 | −0.0012 |
| 0.10 | −0.0080 | −0.0058 | −0.0019 |
| 0.12 | −0.0115 | −0.0084 | −0.0028 |
| 0.14 | −0.0156 | −0.0114 | −0.0039 |
| 0.16 | −0.0202 | −0.0148 | −0.0051 |
| 0.18 | −0.0252 | −0.0186 | −0.0065 |
| 0.20 | −0.0304 | −0.0226 | −0.0080 |
| 0.22 | −0.0355 | −0.0268 | −0.0096 |
| 0.24 | −0.0405 | −0.0310 | −0.0113 |

Its rise is its mean move away from the gap at ±0.04 Å⁻¹, and a parabola has m/mₑ = 3.81 eV Å² × k² over that rise. These masses are the fitted series' at this one point, and the next section's average over all the warm carriers. A rise that is smaller than the fit's miss of 1.0 meV gives only a rough one.

| Along | Rise (meV) | Mass (mₑ) |
| --- | --- | --- |
| [−1 2 2] | 1.30 | 4.7 |
| (0.48, 0.48, −0.74) | 0.90 | 6.8 |
| [2 −1 1] | 0.30 | 20 |

The band at the electrons' edge, in eV from that edge, through k = (0.5, 0.5, 0.5):

| Distance (Å⁻¹) | Along (0.09, −0.83, −0.56) | Along (−0.69, −0.45, 0.57) | Along (0.72, −0.33, 0.61) |
| --- | --- | --- | --- |
| −0.24 | 0.0284 | 0.0112 | 0.0097 |
| −0.22 | 0.0279 | 0.0098 | 0.0086 |
| −0.20 | 0.0266 | 0.0085 | 0.0075 |
| −0.18 | 0.0245 | 0.0072 | 0.0064 |
| −0.16 | 0.0217 | 0.0060 | 0.0053 |
| −0.14 | 0.0184 | 0.0048 | 0.0042 |
| −0.12 | 0.0148 | 0.0037 | 0.0032 |
| −0.10 | 0.0110 | 0.0027 | 0.0023 |
| −0.08 | 0.0075 | 0.0018 | 0.0015 |
| −0.06 | 0.0044 | 0.0010 | 0.0009 |
| −0.04 | 0.0020 | 0.0005 | 0.0004 |
| −0.02 | 0.0005 | 0.0001 | 0.0001 |
| 0.00 | 0.0000 | 0.0000 | 0.0000 |
| 0.02 | 0.0005 | 0.0001 | 0.0001 |
| 0.04 | 0.0020 | 0.0005 | 0.0004 |
| 0.06 | 0.0044 | 0.0010 | 0.0009 |
| 0.08 | 0.0075 | 0.0018 | 0.0015 |
| 0.10 | 0.0110 | 0.0027 | 0.0023 |
| 0.12 | 0.0148 | 0.0037 | 0.0032 |
| 0.14 | 0.0184 | 0.0048 | 0.0042 |
| 0.16 | 0.0217 | 0.0060 | 0.0053 |
| 0.18 | 0.0245 | 0.0072 | 0.0064 |
| 0.20 | 0.0266 | 0.0085 | 0.0075 |
| 0.22 | 0.0279 | 0.0098 | 0.0086 |
| 0.24 | 0.0284 | 0.0112 | 0.0097 |

Its rises and masses are found in the same way. A rise that is smaller than the fit's miss gives only a rough mass.

| Along | Rise (meV) | Mass (mₑ) |
| --- | --- | --- |
| (0.09, −0.83, −0.56) | 2.00 | 3.0 |
| (−0.69, −0.45, 0.57) | 0.50 | 12 |
| (0.72, −0.33, 0.61) | 0.40 | 15 |

### Effective masses

The mass that counts for conduction averages over every valley and band that the carriers occupy. With one time τ between collisions, σ = ne²τ/m, so the calculated σ/τ and n give the tensor 1/m without any knowledge of τ.

For holes at 300 K, BoltzTraP2 returned these densities and conductivities, with σ/τ in 10¹⁶ S/(m s):

| Fermi level into the band (eV) | Holes per cm³ | xx | xy | xz | yy | yz | zz |
| --- | --- | --- | --- | --- | --- | --- | --- |
| −0.290 | 1.08×10¹⁶ | 0.0006 | 0.0002 | −0.0003 | 0.0014 | 0.0002 | 0.0012 |
| −0.270 | 2.34×10¹⁶ | 0.0013 | 0.0005 | −0.0006 | 0.0030 | 0.0005 | 0.0026 |
| −0.250 | 5.07×10¹⁶ | 0.0028 | 0.0010 | −0.0013 | 0.0066 | 0.0011 | 0.0057 |
| −0.230 | 1.10×10¹⁷ | 0.0060 | 0.0021 | −0.0029 | 0.0143 | 0.0025 | 0.0124 |
| −0.210 | 2.38×10¹⁷ | 0.0130 | 0.0046 | −0.0063 | 0.0310 | 0.0053 | 0.0268 |
| −0.190 | 5.17×10¹⁷ | 0.0281 | 0.0100 | −0.0137 | 0.0672 | 0.0116 | 0.0580 |
| −0.170 | 1.12×10¹⁸ | 0.0609 | 0.0216 | −0.0297 | 0.1457 | 0.0251 | 0.1257 |
| −0.150 | 2.42×10¹⁸ | 0.1319 | 0.0468 | −0.0643 | 0.3154 | 0.0543 | 0.2722 |
| −0.130 | 5.25×10¹⁸ | 0.2853 | 0.1012 | −0.1391 | 0.6822 | 0.1173 | 0.5887 |
| −0.110 | 1.14×10¹⁹ | 0.6155 | 0.2179 | −0.3003 | 1.4715 | 0.2530 | 1.2702 |
| −0.090 | 2.45×10¹⁹ | 1.3203 | 0.4657 | −0.6454 | 3.1563 | 0.5422 | 2.7256 |
| −0.070 | 5.24×10¹⁹ | 2.7995 | 0.9798 | −1.3738 | 6.6897 | 1.1475 | 5.7825 |

Between those rows, the 1.0×10¹⁷ holes per cm³ of a net doping of 10¹⁷ have this σ/τ, in the same unit:

```
    0.005445     0.001933    -0.002653
    0.001933     0.013019     0.002240
   -0.002653     0.002240     0.011234
```

Dividing by ne²/mₑ = 0.2818, also in that unit, gives 1/m in 1/mₑ:

```
    0.01932     0.00686    -0.00941
    0.00686     0.04620     0.00795
   -0.00941     0.00795     0.03987
```

Its principal masses are 19 along [−1 2 2], 25 along (−0.48, −0.48, 0.74) and over 30 along [2 −1 1]. The conductivity mass of grains side by side is their harmonic mean, 28.5 mₑ. The Fermi level lies 0.232 eV from the edge, inside the gap, where one parabolic band of free electrons would hold 3.12×10¹⁵ per cm³. The density-of-states mass is therefore (1.00×10¹⁷/3.12×10¹⁵)^(2/3) = 10.1 mₑ.

With four different tenths of the k-points left out of the fit, though never the two at the edges, the conductivity mass is 28.60, 28.42, 28.57 and 28.45. Its largest change, 0.13 mₑ, is taken as the error from the sampling.

For electrons at 300 K, BoltzTraP2 returned these densities and conductivities, with σ/τ in 10¹⁶ S/(m s):

| Fermi level into the band (eV) | Electrons per cm³ | xx | xy | xz | yy | yz | zz |
| --- | --- | --- | --- | --- | --- | --- | --- |
| −0.272 | 1.32×10¹⁶ | 0.0001 | 0.0000 | −0.0001 | 0.0007 | 0.0004 | 0.0004 |
| −0.252 | 2.86×10¹⁶ | 0.0003 | −0.0001 | −0.0002 | 0.0016 | 0.0009 | 0.0009 |
| −0.232 | 6.20×10¹⁶ | 0.0006 | −0.0002 | −0.0003 | 0.0035 | 0.0019 | 0.0019 |
| −0.212 | 1.34×10¹⁷ | 0.0014 | −0.0005 | −0.0007 | 0.0075 | 0.0041 | 0.0041 |
| −0.192 | 2.91×10¹⁷ | 0.0030 | −0.0010 | −0.0016 | 0.0163 | 0.0090 | 0.0089 |
| −0.172 | 6.31×10¹⁷ | 0.0064 | −0.0021 | −0.0034 | 0.0354 | 0.0195 | 0.0192 |
| −0.152 | 1.37×10¹⁸ | 0.0139 | −0.0046 | −0.0073 | 0.0766 | 0.0421 | 0.0416 |
| −0.132 | 2.96×10¹⁸ | 0.0300 | −0.0099 | −0.0158 | 0.1654 | 0.0909 | 0.0899 |
| −0.112 | 6.39×10¹⁸ | 0.0645 | −0.0213 | −0.0340 | 0.3558 | 0.1956 | 0.1933 |
| −0.092 | 1.37×10¹⁹ | 0.1373 | −0.0455 | −0.0724 | 0.7584 | 0.4170 | 0.4119 |
| −0.072 | 2.93×10¹⁹ | 0.2867 | −0.0953 | −0.1516 | 1.5861 | 0.8723 | 0.8608 |
| −0.052 | 6.13×10¹⁹ | 0.5745 | −0.1920 | −0.3054 | 3.1895 | 1.7544 | 1.7279 |

Between those rows, the 1.0×10¹⁷ electrons per cm³ of a net doping of 10¹⁷ have this σ/τ, in the same unit:

```
    0.001017    -0.000336    -0.000535
   -0.000336     0.005609     0.003084
   -0.000535     0.003084     0.003049
```

Dividing by ne²/mₑ = 0.2818, also in that unit, gives 1/m in 1/mₑ:

```
    0.00361    -0.00119    -0.00190
   -0.00119     0.01991     0.01094
   -0.00190     0.01094     0.01082
```

Its principal masses are over 30 along (−0.09, 0.83, 0.56), over 30 along (0.69, 0.45, −0.57) and over 30 along (0.72, −0.33, 0.61). The conductivity mass of grains side by side is their harmonic mean, 87.4 mₑ, which says only that the band is flat and its carriers are localised. The Fermi level lies 0.220 eV from the edge, inside the gap, where one parabolic band of free electrons would hold 5.14×10¹⁵ per cm³. The density-of-states mass is therefore (1.00×10¹⁷/5.14×10¹⁵)^(2/3) = 7.23 mₑ.

With four different tenths of the k-points left out of the fit, though never the two at the edges, the conductivity mass is 88.03, 88.14, 88.02 and 88.66. Its largest change, 1.3 mₑ, is taken as the error from the sampling. BoltzTraP2's four fits and sums, for both carriers, took 15 s on 4 CPUs (AMD EPYC).

Hotter carriers reach further from the edge, where a band is no longer a parabola and other valleys begin:

| Carriers | T (K) | Lightest | Middle | Heaviest | Conductivity mass | Density-of-states mass |
| --- | --- | --- | --- | --- | --- | --- |
| holes | 300 | 19.4 | 24.5 | over 30 | 28.5 | 10.1 |
| holes | 600 | over 30 | over 30 | over 30 | over 30 | 9.14 |
| holes | 900 | over 30 | over 30 | over 30 | over 30 | 8.27 |
| electrons | 300 | over 30 | over 30 | over 30 | over 30 | 7.23 |
| electrons | 600 | over 30 | over 30 | over 30 | over 30 | 4.56 |
| electrons | 900 | over 30 | over 30 | over 30 | over 30 | 3.29 |

### The undoped crystal

A band holds carriers as N = 2(m kT/2πħ²)^(3/2) levels at its edge would, with m the density-of-states mass above. Heat then excites nᵢ = √(N_c N_v) exp(−E_g/2kT) of each kind. The gap is 1.032 eV, as these bands have it, with no hybrid's correction, which may make nᵢ too high, and is kept at its value for atoms at rest.

| T (K) | N_c (per cm³) | N_v (per cm³) | E_g/2kT | nᵢ (per cm³) | Fermi level above the valence top (eV) |
| --- | --- | --- | --- | --- | --- |
| 300 | 4.88×10²⁰ | 8.04×10²⁰ | 19.96 | 1.35×10¹² | 0.522 |
| 600 | 6.92×10²⁰ | 1.96×10²¹ | 9.98 | 5.40×10¹⁶ | 0.543 |
| 900 | 7.79×10²⁰ | 3.10×10²¹ | 6.65 | 2.01×10¹⁸ | 0.570 |

### Limits

A mass's error bar is its largest change when a tenth of the k-points is left out of the fit. That covers the sampling alone, and not the functional or the model. Any open shell's filling is the one in which the run settled, and wasn't compared with others. No Boltzmann mobility is given. Moments that heat has disordered would scatter the carriers and change their bands, which this calculation leaves out. Whether the crystal can be doped is a question for its defects.
